# Infrared spectrum and reflectivity: FrMnCl3, polymorph S46

The nominal charges in FrMnCl3 are Fr +1, Mn +2 and Cl -1.

## The lines

A vibration absorbs infrared light if it moves charge. Its dipole p is the sum over the atoms of the Born charge times the mass-weighted eigenvector over the root of the mass. The modes are from r²SCAN+rVV10 with a Hubbard U of 2.74 eV on Mn and the Born charges from HSE06, both in our DFT code. A line's strength, averaged over directions, is 974.88 |p|² in km/mol of cells, with p in e/√amu. For the strongest, at 236 cm⁻¹ (E1u), that is 974.88 × 0.55998 = 545.9 km/mol, or 273.0 for each of the cell's 2 formula units.

The log of the vibrations tells of the spins and the U.

| cm⁻¹ | µm | Symmetry | Strength (km/mol per formula unit) | Share of all (%) | Share along x, y, z (%) | Kinetic energy and motion |
| --- | --- | --- | --- | --- | --- | --- |
| 44.8 | 223.1 | A2u (∥ c) | 13.9 | 2.1 | 0 0 100 | Fr 42%, Cl 36%, Mn 22% |
| 67.3 | 148.7 | E1u (⊥ c) | 43.0 | 6.6 | 50 50 0 | Fr 41%, Cl 37%, Mn 22% |
| 148.7 | 67.2 | E1u (⊥ c) | 54.9 | 8.4 | 50 50 0 | Cl 86% |
| 172.5 | 58.0 | A2u (∥ c) | 269 | 41.2 | 0 0 100 | Mn 64%, Cl 36%; stretches Mn–Cl |
| 236.3 | 42.3 | E1u (⊥ c) | 273 | 41.7 | 50 50 0 | Mn 50%, Cl 50%; stretches Mn–Cl |

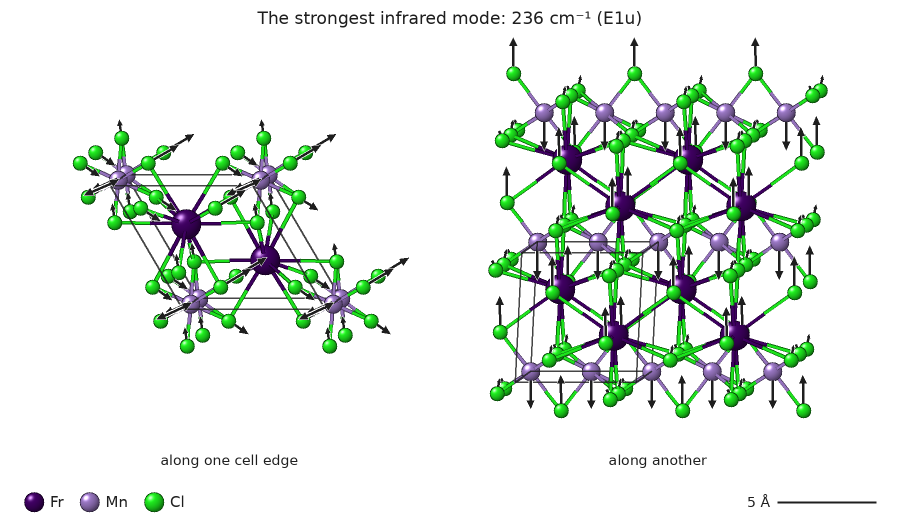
The strongest infrared mode of polymorph S46 of FrMnCl3, at 236 cm⁻¹ (E1u). Its kinetic energy and motion: Mn 50%, Cl 50%; stretches Mn–Cl. One of its partners is drawn. The arrows give the atoms' displacements, much enlarged and seen along two edges of the cell. Those under 15% of the largest are left out.

## The spectrum

A line's oscillator tensor is S(αβ) = 4π(e²/4πε₀) p(α) p(β)/V, with e²/4πε₀ = 14.400 eV Å and V = 287.82 Å³, times 521.47² to put it in cm⁻². With ε∞, from the permittivity's run, in the last row:

| cm⁻¹ | S xx | yy | zz | yz | xz | xy |
| --- | --- | --- | --- | --- | --- | --- |
| 44.8 | 0 | 0 | 4880 | 0 | 0 | 0 |
| 67.3 | 7541 | 7541 | 0 | 0 | 0 | 0 |
| 148.7 | 9630 | 9630 | 0 | 0 | 0 | 0 |
| 172.5 | 0 | 0 | 94460 | 0 | 0 | 0 |
| 236.3 | 47867 | 47867 | 0 | 0 | 0 | 0 |
| ε∞ | 2.880 | 2.880 | 3.043 | 0.000 | 0.000 | 0.000 |

Each line is a damped oscillator, which adds S/(ω₀² − ω² − iγω) to ε∞. A harmonic calculation gives no γ, so for drawing and tabulating the curves it is set to 3 cm⁻¹ plus 2% of ω₀, which is a setting and not a result. The peaks' heights rest on that, and their areas don't. With the complex index N = √ε, the reflectivity at normal incidence is |(N − 1)/(N + 1)|² and the absorption coefficient is 4πω Im N, with ω in cm⁻¹. Where a line is strong enough for its longitudinal frequency to lie well above it compared with the damping, the real part of the permittivity along its polarisation is negative over much of the range between the two, so light of that polarisation is strongly reflected there (a reststrahlen band), with a peak reflectivity that depends on the assumed damping.

| cm⁻¹ | ε xx (real, imaginary) | ε yy (real, imaginary) | ε zz (real, imaginary) | Reflectivity along x, y, z (%) | Mean absorption (cm⁻¹) |
| --- | --- | --- | --- | --- | --- |
| 4 | 5.85, 0.01 | 5.85, 0.01 | 8.66, 0.02 | 17.2 17.2 24.3 | 0.114 |
| 8 | 5.87, 0.02 | 5.87, 0.02 | 8.73, 0.05 | 17.3 17.3 24.4 | 0.468 |
| 12 | 5.90, 0.02 | 5.90, 0.02 | 8.85, 0.07 | 17.4 17.4 24.7 | 1.11 |
| 16 | 5.95, 0.03 | 5.95, 0.03 | 9.02, 0.11 | 17.5 17.5 25.0 | 2.12 |
| 20 | 6.02, 0.04 | 6.02, 0.04 | 9.28, 0.16 | 17.7 17.7 25.6 | 3.69 |
| 24 | 6.10, 0.06 | 6.10, 0.06 | 9.67, 0.24 | 18.0 18.0 26.4 | 6.14 |
| 28 | 6.22, 0.07 | 6.22, 0.07 | 10.25, 0.37 | 18.3 18.3 27.5 | 10.2 |
| 32 | 6.36, 0.09 | 6.36, 0.09 | 11.20, 0.64 | 18.7 18.7 29.2 | 17.8 |
| 36 | 6.55, 0.12 | 6.55, 0.12 | 12.94, 1.32 | 19.2 19.2 32.1 | 34.8 |
| 40 | 6.80, 0.16 | 6.80, 0.16 | 16.80, 3.99 | 19.9 19.9 37.8 | 91.4 |
| 44 | 7.14, 0.23 | 7.14, 0.23 | 16.78, 24.04 | 20.8 20.8 51.9 | 477 |
| 48 | 7.63, 0.33 | 7.63, 0.33 | -5.33, 7.55 | 22.0 22.0 57.1 | 567 |
| 52 | 8.36, 0.52 | 8.36, 0.52 | 0.05, 1.93 | 23.7 23.7 19.1 | 251 |
| 56 | 9.57, 0.94 | 9.57, 0.94 | 2.41, 0.86 | 26.3 26.3 6.1 | 135 |
| 60 | 11.89, 2.16 | 11.89, 2.16 | 3.65, 0.50 | 30.8 30.8 10.0 | 189 |
| 64 | 16.75, 8.11 | 16.75, 8.11 | 4.41, 0.33 | 40.0 40.0 12.7 | 538 |
| 68 | -3.47, 22.86 | -3.47, 22.86 | 4.95, 0.25 | 58.7 58.7 14.5 | 2093 |
| 72 | -4.92, 4.43 | -4.92, 4.43 | 5.36, 0.21 | 61.0 61.0 15.8 | 1463 |
| 76 | -1.20, 1.51 | -1.20, 1.51 | 5.69, 0.18 | 41.6 41.6 16.8 | 809 |
| 80 | 0.58, 0.75 | 0.58, 0.75 | 5.98, 0.17 | 5.4 5.4 17.6 | 299 |
| 84 | 1.58, 0.45 | 1.58, 0.45 | 6.24, 0.16 | 2.0 2.0 18.3 | 137 |
| 88 | 2.24, 0.31 | 2.24, 0.31 | 6.48, 0.16 | 4.2 4.2 19.0 | 88.5 |
| 92 | 2.70, 0.24 | 2.70, 0.24 | 6.72, 0.17 | 6.0 6.0 19.7 | 67.5 |
| 96 | 3.06, 0.19 | 3.06, 0.19 | 6.96, 0.17 | 7.5 7.5 20.3 | 57.1 |
| 100 | 3.35, 0.17 | 3.35, 0.17 | 7.21, 0.19 | 8.6 8.6 20.9 | 52.3 |
| 104 | 3.60, 0.15 | 3.60, 0.15 | 7.47, 0.20 | 9.6 9.6 21.6 | 50.8 |
| 108 | 3.83, 0.15 | 3.83, 0.15 | 7.75, 0.22 | 10.5 10.5 22.2 | 51.8 |
| 112 | 4.05, 0.15 | 4.05, 0.15 | 8.05, 0.25 | 11.3 11.3 22.9 | 55.2 |
| 116 | 4.27, 0.16 | 4.27, 0.16 | 8.39, 0.28 | 12.1 12.1 23.7 | 61.1 |
| 120 | 4.51, 0.18 | 4.51, 0.18 | 8.78, 0.32 | 13.0 13.0 24.6 | 70.2 |
| 124 | 4.78, 0.22 | 4.78, 0.22 | 9.22, 0.38 | 13.9 13.9 25.5 | 83.8 |
| 128 | 5.11, 0.28 | 5.11, 0.28 | 9.73, 0.45 | 15.0 15.0 26.5 | 105 |
| 132 | 5.53, 0.39 | 5.53, 0.39 | 10.34, 0.54 | 16.3 16.3 27.7 | 138 |
| 136 | 6.15, 0.62 | 6.15, 0.62 | 11.07, 0.66 | 18.2 18.2 29.0 | 200 |
| 140 | 7.14, 1.20 | 7.14, 1.20 | 11.98, 0.83 | 21.1 21.1 30.5 | 332 |
| 144 | 8.79, 3.16 | 8.79, 3.16 | 13.13, 1.07 | 26.4 26.4 32.3 | 723 |
| 148 | 6.42, 10.31 | 6.42, 10.31 | 14.63, 1.44 | 36.7 36.7 34.4 | 2214 |
| 152 | -1.35, 4.97 | -1.35, 4.97 | 16.68, 2.05 | 38.1 38.1 37.0 | 2456 |
| 156 | 0.32, 1.63 | 0.32, 1.63 | 19.62, 3.12 | 14.4 14.4 40.3 | 1300 |
| 160 | 1.53, 0.79 | 1.53, 0.79 | 24.17, 5.28 | 3.2 3.2 44.5 | 771 |
| 164 | 2.26, 0.48 | 2.26, 0.48 | 31.77, 10.64 | 4.5 4.5 50.2 | 859 |
| 168 | 2.75, 0.34 | 2.75, 0.34 | 43.80, 28.66 | 6.3 6.3 58.7 | 1600 |
| 172 | 3.13, 0.28 | 3.13, 0.28 | 16.93, 82.75 | 7.8 7.8 71.4 | 4299 |
| 176 | 3.44, 0.24 | 3.44, 0.24 | -38.65, 39.19 | 9.0 9.0 81.5 | 5142 |
| 180 | 3.72, 0.23 | 3.72, 0.23 | -27.19, 13.30 | 10.1 10.1 85.3 | 4130 |
| 184 | 3.98, 0.22 | 3.98, 0.22 | -18.44, 6.20 | 11.1 11.1 87.0 | 3441 |
| 188 | 4.24, 0.23 | 4.24, 0.23 | -13.29, 3.53 | 12.0 12.0 87.8 | 2985 |
| 192 | 4.51, 0.25 | 4.51, 0.25 | -10.02, 2.26 | 13.0 13.0 88.2 | 2658 |
| 196 | 4.80, 0.29 | 4.80, 0.29 | -7.79, 1.57 | 14.0 14.0 88.2 | 2410 |
| 200 | 5.13, 0.33 | 5.13, 0.33 | -6.18, 1.15 | 15.1 15.1 88.1 | 2214 |
| 204 | 5.51, 0.40 | 5.51, 0.40 | -4.96, 0.88 | 16.3 16.3 87.8 | 2057 |
| 208 | 5.98, 0.51 | 5.98, 0.51 | -4.01, 0.69 | 17.7 17.7 87.3 | 1932 |
| 212 | 6.57, 0.67 | 6.57, 0.67 | -3.25, 0.56 | 19.4 19.4 86.6 | 1839 |
| 216 | 7.36, 0.94 | 7.36, 0.94 | -2.62, 0.46 | 21.5 21.5 85.6 | 1785 |
| 220 | 8.47, 1.42 | 8.47, 1.42 | -2.10, 0.39 | 24.3 24.3 84.4 | 1791 |
| 224 | 10.12, 2.39 | 10.12, 2.39 | -1.66, 0.33 | 28.0 28.0 82.8 | 1917 |
| 228 | 12.69, 4.73 | 12.69, 4.73 | -1.29, 0.28 | 33.5 33.5 80.7 | 2339 |
| 232 | 15.69, 11.88 | 15.69, 11.88 | -0.96, 0.25 | 42.2 42.2 77.9 | 3707 |
| 236 | 4.34, 26.13 | 4.34, 26.13 | -0.68, 0.21 | 55.6 55.6 73.8 | 7404 |
| 240 | -10.43, 13.51 | -10.43, 13.51 | -0.43, 0.19 | 66.4 66.4 67.7 | 8128 |
| 244 | -7.77, 5.23 | -7.77, 5.23 | -0.21, 0.17 | 70.6 70.6 57.0 | 6481 |
| 248 | -5.07, 2.57 | -5.07, 2.57 | -0.01, 0.15 | 71.6 71.6 36.5 | 5110 |
| 252 | -3.34, 1.50 | -3.34, 1.50 | 0.17, 0.14 | 70.7 70.7 16.1 | 4112 |
| 256 | -2.20, 0.97 | -2.20, 0.97 | 0.33, 0.12 | 68.3 68.3 7.3 | 3367 |
| 260 | -1.40, 0.68 | -1.40, 0.68 | 0.48, 0.11 | 64.0 64.0 3.5 | 2738 |
| 264 | -0.82, 0.51 | -0.82, 0.51 | 0.61, 0.10 | 57.0 57.0 1.6 | 2157 |
| 268 | -0.37, 0.39 | -0.37, 0.39 | 0.73, 0.09 | 45.3 45.3 0.7 | 1571 |
| 272 | -0.02, 0.31 | -0.02, 0.31 | 0.84, 0.09 | 26.2 26.2 0.2 | 971 |
| 276 | 0.27, 0.25 | 0.27, 0.25 | 0.94, 0.08 | 9.5 9.5 0.1 | 561 |
| 280 | 0.51, 0.21 | 0.51, 0.21 | 1.04, 0.07 | 3.2 3.2 0.0 | 378 |
| 284 | 0.70, 0.18 | 0.70, 0.18 | 1.13, 0.07 | 1.0 1.0 0.1 | 285 |
| 288 | 0.87, 0.15 | 0.87, 0.15 | 1.21, 0.06 | 0.3 0.3 0.2 | 227 |
| 292 | 1.02, 0.13 | 1.02, 0.13 | 1.28, 0.06 | 0.1 0.1 0.4 | 188 |
| 296 | 1.14, 0.11 | 1.14, 0.11 | 1.35, 0.05 | 0.2 0.2 0.6 | 160 |
| 300 | 1.26, 0.10 | 1.26, 0.10 | 1.42, 0.05 | 0.4 0.4 0.8 | 139 |
| 304 | 1.35, 0.09 | 1.35, 0.09 | 1.48, 0.05 | 0.6 0.6 1.0 | 122 |
| 308 | 1.44, 0.08 | 1.44, 0.08 | 1.54, 0.04 | 0.9 0.9 1.2 | 108 |
| 312 | 1.52, 0.07 | 1.52, 0.07 | 1.60, 0.04 | 1.1 1.1 1.4 | 97.1 |
| 316 | 1.59, 0.06 | 1.59, 0.06 | 1.65, 0.04 | 1.4 1.4 1.5 | 87.9 |

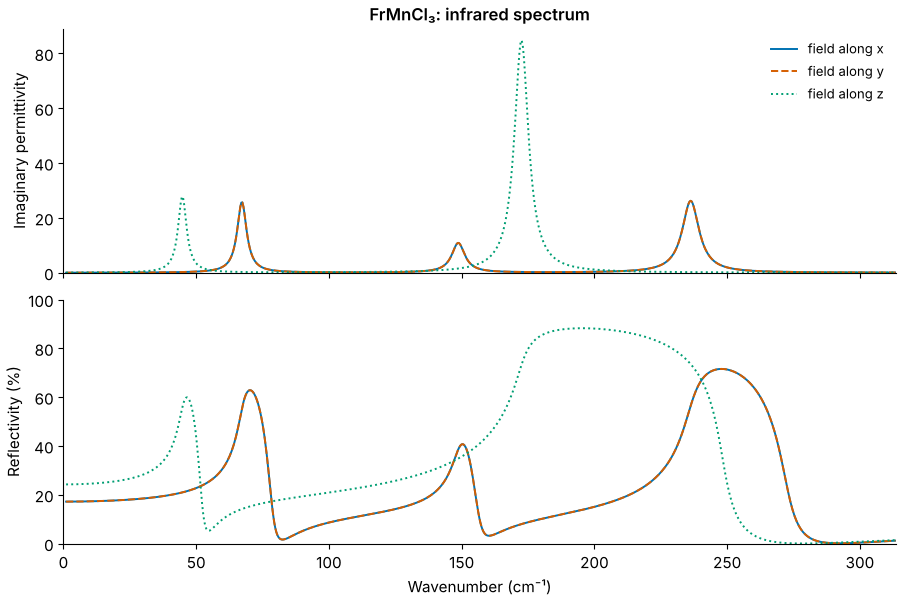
The imaginary permittivity (top) and the reflectivity at normal incidence (bottom) of polymorph S46 of FrMnCl3, for light polarised along each Cartesian axis. Each line has an assumed width of 3 cm⁻¹ plus 2% of its frequency.

Without damping, the widest bands of negative permittivity are 237–272 cm⁻¹ along x and y; 173–248 cm⁻¹ along z.

## Error bars

The whole strength is 654 ± 1 km/mol per formula unit. None of the tests changes it in these digits.

The error bars are numerical, and rounded up. They leave out the functional's own error, which is usually the larger, and all effects of temperature.

## Limits

Widths are assumed. Overtones, combinations, free carriers and the shifts that a powder's grains cause are left out.
